# The electronic properties of each polymorph of TaTi4NbVPS16Cl4

The nominal charges in TaTi4NbVPS16Cl4 are Ta +5, Ti +4, Nb +5, V +5, P +5, S -2 and Cl -1. A search with a learned interatomic potential found its low states, of which a few were chosen to stand for the rest. The states were relaxed in DFT (VASP 6.6.1, r²SCAN+rVV10, PAW, a cutoff of 600 eV, no spin-orbit coupling and no U), keeping their symmetry. They were picked by the potential's energies, as the lowest states of the close polymorphs and of some unlike ones, with samples of the orderings, so some low states are left out. The relaxations used a coarser k-mesh than the final energies and bands. Spins started parallel, so other magnetic orders weren't tried here. A structure is given by its space group, its conventional cell in Å and degrees, and one atom of each site, with its Wyckoff position and fractional coordinates. Wave vectors and meshes refer to the primitive cell that was calculated, which isn't always the one printed. An atom's neighbours are those within 1.2 times the distance of its nearest, with each distance scaled by the two atoms' covalent radii, and any within the sum of those radii.

The polymorphs in DFT, with the static energy of the lowest state calculated for each, in meV per atom above the lowest of all and then against the competing mixture:
F1: 0.0, +48.6
F2: +0.4, +49.0
F3: +2.2, +50.8
S42: +4.9, +53.5
S84: +8.5, +57.1
S78: +10.4, +59.0
S75: +10.6, +59.2
S88: +11.8, +60.4
S95: +13.5, +62.2
S97: +13.7, +62.4
With the potential's free energies shifted by DFT, the lowest polymorph with DFT and its free energy above the products in meV per atom are F1 at +51.2 at 100 K, F1 at +57.0 at 300 K, F1 at +69.0 at 450 K, F1 at +80.9 at 600 K and F1 at +104.7 at 900 K.

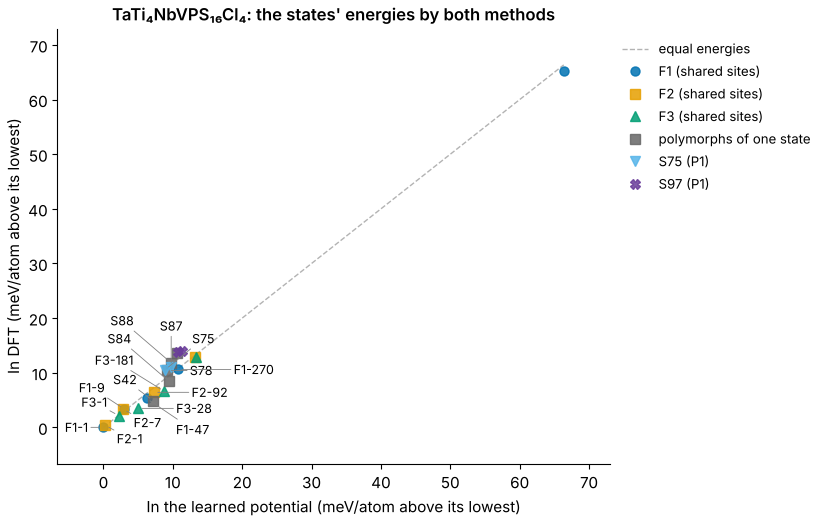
The static energies of the 22 states calculated in r²SCAN+rVV10 against the learned potential's, by polymorph. Both put F1-1 lowest. After a common shift the two differ by 1.5 meV/atom, as a root mean square.

## Each polymorph's properties

Each polymorph has its own properties, averaged over its own orderings and no others. An ordering's share is the potential's, for all the orderings that it stands for, times the Boltzmann factor of what DFT changes in the energy of its cell. Where one ordering's DFT energy is rough, its polymorph keeps the potential's shares, and DFT moves no weight. An error of 1 meV per atom in a large cell is several kT, so DFT's shares can fall on one ordering by chance, and the average under the potential's own shares follows in brackets. The spread is that over the orderings. The polymorphs' properties are for static structures, with no thermal expansion and no shift of the gap by vibrations.

Polymorph F1 at 1050 K: F1-9 40%, F1-47 25%, F1-270 21%, F1-1 14%. That is 3.5 effective orderings, and the weights are the potential's.
volume: 19.97 Å³/atom, spread 0.05 (19.97)
r²SCAN+rVV10 gap: 0.144 eV, spread 0.080 (0.144)
r²SCAN+rVV10 direct gap: 0.212 eV, spread 0.062 (0.212)
net moment: 0.154 μB/atom, spread 0.014 (0.154)
mean inverse hole mass: 0.39 per electron mass, spread 0.20 (0.39)
mean inverse electron mass: 0.39 per electron mass, spread 0.47 (0.39)

Polymorph F1 at 1200 K: F1-270 33%, F1-9 32%, F1-47 26%, F1-1 9.3%. That is 3.5 effective orderings, and the weights are the potential's.
volume: 19.96 Å³/atom, spread 0.05 (19.96)
r²SCAN+rVV10 gap: 0.156 eV, spread 0.075 (0.156)
r²SCAN+rVV10 direct gap: 0.219 eV, spread 0.058 (0.219)
net moment: 0.154 μB/atom, spread 0.015 (0.154)
mean inverse hole mass: 0.46 per electron mass, spread 0.23 (0.46)
mean inverse electron mass: 0.50 per electron mass, spread 0.43 (0.50)

Polymorph F1 at 1500 K: F1-270 55%, F1-47 22%, F1-9 19%, F1-1 4.1%. That is 2.6 effective orderings, and the weights are the potential's.
volume: 19.93 Å³/atom, spread 0.05 (19.93)
r²SCAN+rVV10 gap: 0.178 eV, spread 0.063 (0.178)
r²SCAN+rVV10 direct gap: 0.230 eV, spread 0.046 (0.230)
net moment: 0.152 μB/atom, spread 0.014 (0.152)
mean inverse hole mass: 0.57 per electron mass, spread 0.23 (0.57)
mean inverse electron mass: 0.62 per electron mass, spread 0.34 (0.62)

Polymorph F1 at 1800 K: F1-270 72%, F1-47 16%, F1-9 10%, F1-1 1.9%. That is 1.8 effective orderings, and the weights are the potential's.
volume: 19.92 Å³/atom, spread 0.04 (19.92)
r²SCAN+rVV10 gap: 0.193 eV, spread 0.050 (0.193)
r²SCAN+rVV10 direct gap: 0.235 eV, spread 0.035 (0.235)
net moment: 0.149 μB/atom, spread 0.013 (0.149)
mean inverse hole mass: 0.65 per electron mass, spread 0.20 (0.65)
mean inverse electron mass: 0.67 per electron mass, spread 0.25 (0.67)

Polymorph F2 at 1500 K: F2-92 43%, F2-282 36%, F2-7 20%, F2-1 1.8%. That is 2.9 effective orderings, and the weights are the potential's.
volume: 19.94 Å³/atom, spread 0.02 (19.94)
share that is metallic: 0.02, spread 0.13 (0.02)
r²SCAN+rVV10 gap: 0.172 eV, spread 0.077 (0.172)
r²SCAN+rVV10 direct gap: 0.206 eV, spread 0.076 (0.206)
net moment: 0.143 μB/atom, spread 0.000 (0.143)
density of states at the Fermi level: 0.149 per eV and atom, over 1.8% of the weight
mean inverse hole mass: 0.67 per electron mass, spread 0.27 (0.67)
mean inverse electron mass: 0.80 per electron mass, spread 0.30 (0.80)

Polymorph F2 at 1800 K: F2-282 54%, F2-92 34%, F2-7 11%. That is 2.4 effective orderings, and the weights are the potential's.
volume: 19.95 Å³/atom, spread 0.02 (19.95)
share that is metallic: 0.01, spread 0.09 (0.01)
r²SCAN+rVV10 gap: 0.202 eV, spread 0.079 (0.202)
r²SCAN+rVV10 direct gap: 0.236 eV, spread 0.078 (0.236)
net moment: 0.143 μB/atom, spread 0.000 (0.143)
density of states at the Fermi level: 0.149 per eV and atom, over 0.8% of the weight
mean inverse hole mass: 0.76 per electron mass, spread 0.23 (0.76)
mean inverse electron mass: 0.74 per electron mass, spread 0.24 (0.74)

Polymorph F3 at 1050 K: F3-28 38%, F3-181 33%, F3-427 19%, F3-1 9.4%. That is 3.3 effective orderings, and the weights are the potential's.
volume: 19.89 Å³/atom, spread 0.01 (19.89)
r²SCAN+rVV10 gap: 0.315 eV, spread 0.111 (0.315)
r²SCAN+rVV10 direct gap: 0.343 eV, spread 0.114 (0.343)
net moment: 0.150 μB/atom, spread 0.014 (0.150)
mean inverse hole mass: 0.60 per electron mass, spread 0.28 (0.60)
mean inverse electron mass: 0.24 per electron mass, spread 0.21 (0.24)

Polymorph F3 at 1200 K: F3-181 34%, F3-28 30%, F3-427 30%, F3-1 6.0%. That is 3.4 effective orderings, and the weights are the potential's.
volume: 19.89 Å³/atom, spread 0.01 (19.89)
r²SCAN+rVV10 gap: 0.303 eV, spread 0.120 (0.303)
r²SCAN+rVV10 direct gap: 0.329 eV, spread 0.124 (0.329)
net moment: 0.154 μB/atom, spread 0.016 (0.154)
mean inverse hole mass: 0.55 per electron mass, spread 0.27 (0.55)
mean inverse electron mass: 0.18 per electron mass, spread 0.24 (0.18)

Polymorph F3 at 1500 K: F3-427 52%, F3-181 28%, F3-28 18%, F3-1 2.6%. That is 2.6 effective orderings, and the weights are the potential's.
volume: 19.88 Å³/atom, spread 0.01 (19.88)
r²SCAN+rVV10 gap: 0.266 eV, spread 0.127 (0.266)
r²SCAN+rVV10 direct gap: 0.290 eV, spread 0.131 (0.290)
net moment: 0.161 μB/atom, spread 0.018 (0.161)
mean inverse hole mass: 0.45 per electron mass, spread 0.26 (0.45)
mean inverse electron mass: 0.07 per electron mass, spread 0.26 (0.07)

Polymorph F3 at 1800 K: F3-427 68%, F3-181 21%, F3-28 10%, F3-1 1.2%. That is 1.9 effective orderings, and the weights are the potential's.
volume: 19.88 Å³/atom, spread 0.01 (19.88)
r²SCAN+rVV10 gap: 0.233 eV, spread 0.119 (0.233)
r²SCAN+rVV10 direct gap: 0.255 eV, spread 0.124 (0.255)
net moment: 0.167 μB/atom, spread 0.017 (0.167)
mean inverse hole mass: 0.38 per electron mass, spread 0.23 (0.38)
mean inverse electron mass: -0.01 per electron mass, spread 0.24 (-0.01) (negative, so the band's curvature isn't resolved)

Polymorph S42, which is taken as one ordered structure:
volume: 20.20 Å³/atom
share that is metallic: 1.00
r²SCAN+rVV10 gap: 0.000 eV
net moment: 0.129 μB/atom
density of states at the Fermi level: 0.113 per eV and atom

Polymorph S84, which is taken as one ordered structure:
volume: 19.91 Å³/atom
share that is metallic: 1.00
r²SCAN+rVV10 gap: 0.000 eV
net moment: 0.161 μB/atom
density of states at the Fermi level: 0.140 per eV and atom

Polymorph S78, which is taken as one ordered structure:
volume: 19.90 Å³/atom
share that is metallic: 1.00
r²SCAN+rVV10 gap: 0.000 eV
net moment: 0.153 μB/atom
density of states at the Fermi level: 0.187 per eV and atom

Polymorph S75 at 100 K, from its state S75 alone, its lowest in free energy:
volume: 20.01 Å³/atom
r²SCAN+rVV10 gap: 0.239 eV
r²SCAN+rVV10 direct gap: 0.347 eV
net moment: 0.143 μB/atom
mean inverse hole mass: 0.95 per electron mass
mean inverse electron mass: 0.08 per electron mass

Polymorph S75 at 200 K, from its state S75 alone, its lowest in free energy:
volume: 20.01 Å³/atom
r²SCAN+rVV10 gap: 0.239 eV
r²SCAN+rVV10 direct gap: 0.347 eV
net moment: 0.143 μB/atom
mean inverse hole mass: 0.95 per electron mass
mean inverse electron mass: 0.08 per electron mass

Polymorph S75 at 300 K, from its state S75 alone, its lowest in free energy:
volume: 20.01 Å³/atom
r²SCAN+rVV10 gap: 0.239 eV
r²SCAN+rVV10 direct gap: 0.347 eV
net moment: 0.143 μB/atom
mean inverse hole mass: 0.95 per electron mass
mean inverse electron mass: 0.08 per electron mass

Polymorph S75 at 450 K, from its state S87 alone, its lowest in free energy:
volume: 19.98 Å³/atom
r²SCAN+rVV10 gap: 0.218 eV
r²SCAN+rVV10 direct gap: 0.364 eV
net moment: 0.143 μB/atom
mean inverse hole mass: 1.03 per electron mass
mean inverse electron mass: 0.20 per electron mass

Polymorph S75 at 600 K, from its state S87 alone, its lowest in free energy:
volume: 19.98 Å³/atom
r²SCAN+rVV10 gap: 0.218 eV
r²SCAN+rVV10 direct gap: 0.364 eV
net moment: 0.143 μB/atom
mean inverse hole mass: 1.03 per electron mass
mean inverse electron mass: 0.20 per electron mass

Polymorph S75 at 750 K, from its state S87 alone, its lowest in free energy:
volume: 19.98 Å³/atom
r²SCAN+rVV10 gap: 0.218 eV
r²SCAN+rVV10 direct gap: 0.364 eV
net moment: 0.143 μB/atom
mean inverse hole mass: 1.03 per electron mass
mean inverse electron mass: 0.20 per electron mass

Polymorph S75 at 900 K, from its state S87 alone, its lowest in free energy:
volume: 19.98 Å³/atom
r²SCAN+rVV10 gap: 0.218 eV
r²SCAN+rVV10 direct gap: 0.364 eV
net moment: 0.143 μB/atom
mean inverse hole mass: 1.03 per electron mass
mean inverse electron mass: 0.20 per electron mass

Polymorph S75 at 1050 K, from its state S87 alone, its lowest in free energy:
volume: 19.98 Å³/atom
r²SCAN+rVV10 gap: 0.218 eV
r²SCAN+rVV10 direct gap: 0.364 eV
net moment: 0.143 μB/atom
mean inverse hole mass: 1.03 per electron mass
mean inverse electron mass: 0.20 per electron mass

Polymorph S75 at 1200 K, from its state S87 alone, its lowest in free energy:
volume: 19.98 Å³/atom
r²SCAN+rVV10 gap: 0.218 eV
r²SCAN+rVV10 direct gap: 0.364 eV
net moment: 0.143 μB/atom
mean inverse hole mass: 1.03 per electron mass
mean inverse electron mass: 0.20 per electron mass

Polymorph S75 at 1500 K, from its state S87 alone, its lowest in free energy:
volume: 19.98 Å³/atom
r²SCAN+rVV10 gap: 0.218 eV
r²SCAN+rVV10 direct gap: 0.364 eV
net moment: 0.143 μB/atom
mean inverse hole mass: 1.03 per electron mass
mean inverse electron mass: 0.20 per electron mass

Polymorph S75 at 1800 K, from its state S87 alone, its lowest in free energy:
volume: 19.98 Å³/atom
r²SCAN+rVV10 gap: 0.218 eV
r²SCAN+rVV10 direct gap: 0.364 eV
net moment: 0.143 μB/atom
mean inverse hole mass: 1.03 per electron mass
mean inverse electron mass: 0.20 per electron mass

Polymorph S88, which is taken as one ordered structure:
volume: 19.87 Å³/atom
share that is metallic: 1.00
r²SCAN+rVV10 gap: 0.000 eV
net moment: 0.100 μB/atom
density of states at the Fermi level: 0.195 per eV and atom

Polymorph S95, which is taken as one ordered structure:
volume: 19.88 Å³/atom
share that is metallic: 1.00
r²SCAN+rVV10 gap: 0.000 eV
net moment: 0.164 μB/atom
density of states at the Fermi level: 0.200 per eV and atom

Polymorph S97 at 100 K, from its state S97 alone, its lowest in free energy:
volume: 19.91 Å³/atom
share that is metallic: 1.00
r²SCAN+rVV10 gap: 0.000 eV
net moment: 0.164 μB/atom
density of states at the Fermi level: 0.199 per eV and atom

Polymorph S97 at 200 K, from its state S97 alone, its lowest in free energy:
volume: 19.91 Å³/atom
share that is metallic: 1.00
r²SCAN+rVV10 gap: 0.000 eV
net moment: 0.164 μB/atom
density of states at the Fermi level: 0.199 per eV and atom

Polymorph S97 at 300 K, from its state S97 alone, its lowest in free energy:
volume: 19.91 Å³/atom
share that is metallic: 1.00
r²SCAN+rVV10 gap: 0.000 eV
net moment: 0.164 μB/atom
density of states at the Fermi level: 0.199 per eV and atom

Polymorph S97 at 450 K, from its state S107 alone, its lowest in free energy:
volume: 19.92 Å³/atom
share that is metallic: 1.00
r²SCAN+rVV10 gap: 0.000 eV
net moment: 0.157 μB/atom
density of states at the Fermi level: 0.209 per eV and atom

Polymorph S97 at 600 K, from its state S107 alone, its lowest in free energy:
volume: 19.92 Å³/atom
share that is metallic: 1.00
r²SCAN+rVV10 gap: 0.000 eV
net moment: 0.157 μB/atom
density of states at the Fermi level: 0.209 per eV and atom

Polymorph S97 at 750 K, from its state S107 alone, its lowest in free energy:
volume: 19.92 Å³/atom
share that is metallic: 1.00
r²SCAN+rVV10 gap: 0.000 eV
net moment: 0.157 μB/atom
density of states at the Fermi level: 0.209 per eV and atom

Polymorph S97 at 900 K, from its state S107 alone, its lowest in free energy:
volume: 19.92 Å³/atom
share that is metallic: 1.00
r²SCAN+rVV10 gap: 0.000 eV
net moment: 0.157 μB/atom
density of states at the Fermi level: 0.209 per eV and atom

Polymorph S97 at 1050 K, from its state S107 alone, its lowest in free energy:
volume: 19.92 Å³/atom
share that is metallic: 1.00
r²SCAN+rVV10 gap: 0.000 eV
net moment: 0.157 μB/atom
density of states at the Fermi level: 0.209 per eV and atom

Polymorph S97 at 1200 K, from its state S107 alone, its lowest in free energy:
volume: 19.92 Å³/atom
share that is metallic: 1.00
r²SCAN+rVV10 gap: 0.000 eV
net moment: 0.157 μB/atom
density of states at the Fermi level: 0.209 per eV and atom

Polymorph S97 at 1500 K, from its state S107 alone, its lowest in free energy:
volume: 19.92 Å³/atom
share that is metallic: 1.00
r²SCAN+rVV10 gap: 0.000 eV
net moment: 0.157 μB/atom
density of states at the Fermi level: 0.209 per eV and atom

Polymorph S97 at 1800 K, from its state S107 alone, its lowest in free energy:
volume: 19.92 Å³/atom
share that is metallic: 1.00
r²SCAN+rVV10 gap: 0.000 eV
net moment: 0.157 μB/atom
density of states at the Fermi level: 0.209 per eV and atom

The average r²SCAN+rVV10 gap of polymorph F1 at 900 K, as each ordering's share times its value:
F1-9: 0.4737 × 0.049 = 0.0231
F1-1: 0.2132 × 0.239 = 0.0509
F1-47: 0.2070 × 0.189 = 0.0390
F1-270: 0.1061 × 0.213 = 0.0226
The sum is 0.1357 over shares of 1.0000, which gives 0.136 eV.

The average r²SCAN+rVV10 gap of polymorph F3 at 900 K, as each ordering's share times its value:
F3-28: 0.4679 × 0.315 = 0.1474
F3-181: 0.2834 × 0.446 = 0.1263
F3-1: 0.1491 × 0.180 = 0.0269
F3-427: 0.0996 × 0.155 = 0.0155
The sum is 0.3161 over shares of 1.0000, which gives 0.316 eV.

The mean density of states of polymorph F1 at 900 K, per eV and atom, every 0.2 eV from -8 eV, with each ordering's valence top or Fermi level at 0:
0.00 0.00 0.00 0.04 0.24 0.43 0.58 0.63 0.70 0.68 0.68 0.77 0.84 0.83 0.88 0.82 0.74 0.76 0.73 0.70 0.79 0.90 0.83 0.78 0.80 0.68 0.64 0.59 0.67 0.62 0.54 0.37 0.27 0.23 0.19 0.22 0.31 0.25 0.17 0.09 0.11 0.16 0.40 0.56 0.57 0.70 0.74 0.72 0.85 0.92 0.97 0.87 0.77 0.72

The mean density of states of polymorph F2 at 900 K, per eV and atom, every 0.2 eV from -8 eV, with each ordering's valence top or Fermi level at 0:
0.00 0.00 0.02 0.15 0.36 0.51 0.53 0.67 0.70 0.67 0.71 0.81 0.85 0.84 0.85 0.77 0.76 0.78 0.76 0.73 0.85 0.88 0.78 0.79 0.73 0.66 0.62 0.61 0.66 0.57 0.44 0.34 0.30 0.23 0.14 0.30 0.31 0.17 0.08 0.10 0.10 0.25 0.51 0.63 0.55 0.77 0.70 0.72 0.92 1.02 0.95 0.84 0.76 0.75

The mean density of states of polymorph F3 at 300 K, per eV and atom, every 0.2 eV from -8 eV, with each ordering's valence top or Fermi level at 0:
0.00 0.00 0.00 0.05 0.29 0.51 0.64 0.67 0.66 0.65 0.67 0.77 0.84 0.84 0.85 0.80 0.71 0.75 0.82 0.77 0.79 0.88 0.78 0.82 0.76 0.68 0.62 0.60 0.67 0.59 0.48 0.38 0.27 0.21 0.18 0.22 0.31 0.23 0.11 0.08 0.10 0.19 0.44 0.58 0.54 0.71 0.83 0.79 0.95 0.95 0.89 0.80 0.72 0.72

The mean density of states of polymorph F3 at 900 K, per eV and atom, every 0.2 eV from -8 eV, with each ordering's valence top or Fermi level at 0:
0.00 0.00 0.00 0.02 0.19 0.39 0.53 0.62 0.66 0.66 0.64 0.71 0.80 0.83 0.84 0.80 0.74 0.77 0.81 0.79 0.76 0.85 0.85 0.81 0.80 0.74 0.68 0.63 0.64 0.61 0.55 0.43 0.34 0.24 0.21 0.13 0.26 0.27 0.21 0.16 0.11 0.08 0.29 0.49 0.58 0.59 0.79 0.77 0.83 0.88 0.88 0.90 0.81 0.73

